# Inelastic neutron scattering: BaMgZnCd2O5, polymorph F3

The nominal charges in BaMgZnCd2O5 are Ba +2, Mg +2, Zn +2, Cd +2 and O -2.

The phonons here are calculated in the learned interatomic potential that was used for the structure search.

A neutron that creates a phonon loses that phonon's energy, so the scattering at each momentum transfer Q maps the spectrum. For one mode of angular frequency ω and eigenvector e, the strength is |Σ b·exp(−Q·U·Q/2)·(Q·e)/√m|²·(n + 1)·ħ/(2ω). Σ runs over the primitive cell's N atoms, b is the natural element's coherent scattering length in pymatgen's table, U the atom's mean square displacement, m its mass and n the mode's occupation. The dynamical matrix is taken at Q with the atoms' positions in its phases, so e already holds the phase factor through which the atoms interfere. S(Q, E) is the sum of the strengths in an energy bin, averaged over the directions of Q, and divided by N and by the bin's width. Modes under 0.1 THz are left out.

Polymorph F3's values are those of ordering F3-1 (P1, 60 atoms) alone. It stands for 97% of the weight at 300 K, which is its own and that of any other orderings that weren't calculated and are assigned to it. It is periodic, so disorder among the sites isn't included.

## Polymorph F3

The phonons are the learned potential's, from a supercell of 2700 atoms. In each of 40 shells of Q, 0.25 1/Å thick, 100 vectors were drawn at random. The table gives S(Q, E) in thousandths of fm² per meV and atom, averaged over ranges of Q in 1/Å. Empty rows are skipped. Below the optical modes the scattering comes from few of the vectors, and is the least sure. Warming fills the low modes, but its thermal factor also weakens every one-phonon line, so the warm spectrum can lie under the cold one at high energies.

| Energy (meV) | 20 K, Q 0 to 2 | 20 K, Q 2 to 4 | 20 K, Q 4 to 6 | 20 K, Q 6 to 8 | 20 K, Q 8 to 10 | 300 K, Q 2 to 10 |
| --- | --- | --- | --- | --- | --- | --- |
| 0.0 to 2.2 | 0.1 | 0.4 | 7.5 | 7.3 | 28.5 | 78.4 |
| 2.2 to 4.3 | 0.1 | 7.2 | 16.9 | 16.4 | 29.6 | 92.7 |
| 4.3 to 6.5 | 0.2 | 7.3 | 20.3 | 40.3 | 51.8 | 108.9 |
| 6.5 to 8.7 | 1.2 | 18.0 | 37.9 | 71.5 | 120.5 | 168.1 |
| 8.7 to 10.8 | 1.3 | 18.1 | 38.4 | 79.6 | 110.6 | 139.8 |
| 10.8 to 13.0 | 1.7 | 26.0 | 57.8 | 118.4 | 173.1 | 184.3 |
| 13.0 to 15.2 | 1.5 | 21.3 | 44.0 | 92.5 | 132.1 | 125.1 |
| 15.2 to 17.3 | 1.3 | 16.7 | 35.8 | 75.5 | 109.1 | 91.7 |
| 17.3 to 19.5 | 1.2 | 13.7 | 29.4 | 59.4 | 82.3 | 66.3 |
| 19.5 to 21.6 | 1.2 | 13.4 | 28.7 | 60.7 | 81.2 | 60.1 |
| 21.6 to 23.8 | 1.6 | 15.1 | 39.7 | 73.2 | 95.2 | 67.3 |
| 23.8 to 26.0 | 1.3 | 11.4 | 29.8 | 59.4 | 79.8 | 50.5 |
| 26.0 to 28.1 | 1.1 | 9.7 | 24.9 | 43.8 | 63.3 | 36.5 |
| 28.1 to 30.3 | 1.0 | 9.0 | 21.7 | 40.3 | 57.7 | 33.0 |
| 30.3 to 32.5 | 0.8 | 7.0 | 18.2 | 33.9 | 49.0 | 27.9 |
| 32.5 to 34.6 | 0.8 | 8.2 | 20.1 | 36.1 | 52.2 | 30.8 |
| 34.6 to 36.8 | 0.9 | 9.9 | 27.3 | 46.4 | 72.6 | 40.6 |
| 36.8 to 39.0 | 1.5 | 14.0 | 38.4 | 68.7 | 96.2 | 55.0 |
| 39.0 to 41.1 | 1.9 | 13.5 | 35.2 | 63.9 | 95.0 | 51.3 |
| 41.1 to 43.3 | 1.7 | 12.3 | 31.1 | 58.9 | 83.2 | 45.1 |
| 43.3 to 45.5 | 1.5 | 10.5 | 26.2 | 50.4 | 74.3 | 38.5 |
| 45.5 to 47.6 | 1.3 | 9.3 | 25.7 | 42.9 | 66.0 | 33.8 |
| 47.6 to 49.8 | 1.5 | 9.1 | 24.4 | 41.3 | 63.6 | 31.7 |
| 49.8 to 52.0 | 1.4 | 8.0 | 20.5 | 39.9 | 56.7 | 28.4 |
| 52.0 to 54.1 | 1.7 | 9.4 | 24.9 | 43.7 | 67.1 | 32.6 |
| 54.1 to 56.3 | 1.4 | 7.3 | 21.9 | 38.1 | 52.7 | 27.0 |
| 56.3 to 58.5 | 0.8 | 3.8 | 11.5 | 19.9 | 30.2 | 14.5 |
| 58.5 to 60.6 | 1.2 | 5.6 | 15.7 | 25.4 | 43.0 | 19.8 |
| 60.6 to 62.8 | 1.0 | 6.0 | 16.2 | 26.3 | 41.6 | 20.0 |
| 62.8 to 64.9 | 1.0 | 5.2 | 14.4 | 24.2 | 37.7 | 17.9 |
| 64.9 to 67.1 | 1.4 | 6.6 | 18.0 | 31.0 | 50.1 | 22.5 |
| 67.1 to 69.3 | 1.3 | 6.3 | 17.4 | 28.6 | 43.0 | 19.8 |
| 69.3 to 71.4 | 1.3 | 6.1 | 14.6 | 25.1 | 40.1 | 17.9 |
| 71.4 to 73.6 | 1.0 | 4.1 | 10.1 | 17.2 | 27.7 | 12.5 |
| 73.6 to 75.8 | 0.3 | 1.9 | 3.8 | 7.7 | 12.2 | 5.4 |
| 75.8 to 77.9 | 0.2 | 0.9 | 3.0 | 4.3 | 7.2 | 3.3 |
| 77.9 to 80.1 | 0.1 | 0.6 | 1.8 | 2.6 | 5.0 | 2.1 |
| 80.1 to 82.3 | 0.0 | 0.5 | 1.6 | 2.8 | 4.4 | 2.0 |
| 82.3 to 84.4 | 0.0 | 0.0 | 0.3 | 0.3 | 0.3 | 0.2 |

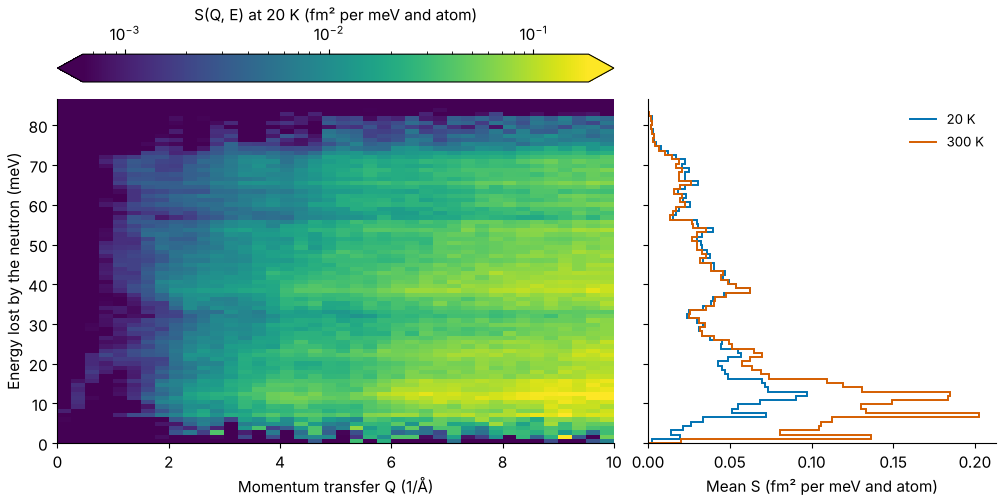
The coherent one-phonon scattering by a powder of F3 at 20 K (left, on a logarithmic scale), and its mean over Q from 2 to 10 1/Å at two temperatures (right). The speckle comes from sampling 100 vectors in each shell of Q.

These are the peaks of the mean spectrum at 20 K. A peak is a bin, 1.08 meV wide, that stands over three combined standard errors above the dip between it and any higher one. The search starts after the first bin that lies wholly above 0.1 THz, and at most the ten highest are listed.

| Energy (meV) | THz | S (fm² per meV and atom) | Standard error of S over ten batches of directions |
| --- | --- | --- | --- |
| 7.0 | 1.70 | 0.0724 | ±0.0030 |
| 12.4 | 3.01 | 0.0970 | ±0.0021 |
| 22.2 | 5.37 | 0.0567 | ±0.0009 |
| 38.4 | 9.29 | 0.0622 | ±0.0012 |
| 47.1 | 11.39 | 0.0381 | ±0.0009 |
| 53.6 | 12.96 | 0.0396 | ±0.0010 |
| 60.1 | 14.53 | 0.0258 | ±0.0006 |
| 65.5 | 15.83 | 0.0305 | ±0.0005 |
| 68.7 | 16.62 | 0.0248 | ±0.0007 |

## Limits

As a test, six supercells were drawn from the harmonic phonons' own distribution of displacements, with zero-point motion. This is the rms force that the harmonic constants miss in them, as a share of the whole, at the first of 100, 300 and 600 K where it passes 40%. The test's supercell is smaller than the phonons', and has harmonic constants of its own. A large share need not shift an element's mean frequency much.

| T (K) | All atoms of F3 | O | Mg | Zn | Cd | Ba |
| --- | --- | --- | --- | --- | --- | --- |
| 600 | 38% | 38% | 35% | 38% | 37% | 50% |

The bars cover the sampling alone. Incoherent scattering, absorption, scattering by several phonons and the modes' widths are left out, as is which Q and E an instrument can reach. For Ba in F3 50% of the rms force isn't harmonic at 600 K, so that element's motion is rough from there. No separate long-range electric term is added to the phonons, so the splitting of longitudinal from transverse optical modes is missing at Γ and rough near it. Neutrons are strongly absorbed by natural Cd, and that absorption is left out. The scattering length of Cd is complex and depends on energy, and one real number is used for it.
